# The orderings of Sn4B6Pb5O18 on framework F2

The nominal charges in Sn4B6Pb5O18 are Sn +2, B +3, Pb +2 and O -2. This lists ways in which its elements can be arranged on one framework, each relaxed, atoms and cell together. These energies come from a learned interatomic potential, not from DFT, and are for static structures at zero pressure.

Framework F2 was taken from state S7. In its cell of 33 atoms, Sn and Pb share sites, which gives 126 arrangements. With the shared sites taken as alike it has space group P1, and 1 symmetry operations map the cell on itself. Symmetry leaves 126 distinct ones, and all were relaxed.

The mean cell, in Å and degrees: a 4.974, b 8.723, c 13.033, α 77.5, β 78.9, γ 73.0
Its other atoms, in fractional coordinates:
B 0.697 0.193 0.545
B 0.394 0.817 0.475
B 0.008 0.201 0.881
B 0.756 0.812 0.810
B 0.321 0.227 0.213
B 0.108 0.779 0.148
O 0.502 0.234 0.629
O 0.563 0.826 0.380
O 0.898 0.213 0.791
O 0.292 0.181 0.874
O 0.838 0.772 0.153
O 0.221 0.758 0.237
O 0.838 0.210 0.974
O 0.877 0.849 0.708
O 0.585 0.238 0.207
O 0.217 0.227 0.124
O 0.117 0.820 0.478
O 0.496 0.804 0.566
O 0.164 0.214 0.308
O 0.260 0.807 0.050
O 0.980 0.176 0.544
O 0.600 0.171 0.459
O 0.527 0.759 0.826
O 0.875 0.831 0.890
The shared sites:
1 0.622 0.647 0.284
2 0.485 0.353 0.758
3 0.545 0.005 0.018
4 0.906 0.679 0.606
5 0.814 0.366 0.081
6 0.887 0.009 0.336
7 0.247 0.656 0.945
8 0.195 0.337 0.429
9 0.215 0.006 0.686

Each line gives the elements on the shared sites in that order, the space group before relaxing if it isn't P1, the number of arrangements that symmetry makes the same as this one, the relaxed volume in Å³/atom, and the energy in meV per atom above the lowest state of Sn4B6Pb5O18 that the search found. These are the 100 lowest of the 126, in no order.

Sn Pb Pb Pb Sn Pb Sn Sn Pb, ×1, 15.89, +2.6
Sn Pb Sn Pb Sn Sn Pb Pb Pb, ×1, 15.78, +38.4
Pb Pb Pb Sn Sn Sn Pb Pb Sn, ×1, 15.60, +43.4
Pb Sn Pb Sn Sn Pb Sn Pb Pb, ×1, 15.87, +2.5
Pb Pb Sn Pb Sn Sn Pb Sn Pb, ×1, 15.70, +40.7
Pb Sn Pb Pb Sn Sn Pb Pb Sn, ×1, 15.91, +41.5
Pb Sn Sn Pb Sn Pb Pb Pb Sn, ×1, 15.69, +41.7
Pb Sn Pb Sn Sn Pb Pb Sn Pb, ×1, 16.02, +1.5
Pb Pb Sn Sn Sn Pb Pb Pb Sn, ×1, 15.67, +43.9
Sn Sn Pb Sn Sn Pb Pb Pb Pb, ×1, 16.09, +2.6
Sn Sn Pb Sn Pb Pb Sn Pb Pb, ×1, 15.98, +1.2
Sn Pb Pb Sn Pb Sn Pb Pb Sn, ×1, 15.44, +41.1
Sn Sn Pb Pb Pb Sn Pb Pb Sn, ×1, 15.84, +38.8
Pb Sn Sn Pb Pb Pb Sn Pb Sn, ×1, 15.77, +40.5
Pb Sn Pb Sn Pb Pb Sn Sn Pb, ×1, 15.89, +1.6
Pb Sn Pb Pb Pb Sn Sn Pb Sn, ×1, 15.80, +38.7
Pb Pb Pb Sn Pb Sn Sn Pb Sn, ×1, 15.42, +42.5
Pb Pb Sn Pb Pb Sn Sn Sn Pb, ×1, 15.55, +35.0
Sn Sn Pb Sn Pb Pb Pb Sn Pb, ×1, 15.87, +2.5
Sn Pb Sn Pb Pb Sn Sn Pb Pb, ×1, 15.54, +41.3
Pb Sn Pb Sn Pb Pb Sn Pb Sn, ×1, 15.82, +25.9
Pb Sn Sn Pb Pb Pb Sn Sn Pb, ×1, 15.96, +23.8
Pb Pb Sn Sn Pb Pb Sn Sn Pb, ×1, 15.86, +23.3
Sn Pb Pb Pb Pb Pb Sn Sn Sn, ×1, 15.87, +25.9
Sn Pb Sn Sn Pb Pb Sn Pb Pb, ×1, 15.93, +25.6
Sn Sn Pb Pb Pb Sn Pb Sn Pb, ×1, 15.93, +25.2
Sn Pb Pb Sn Pb Sn Pb Sn Pb, ×1, 15.75, +28.9
Sn Sn Sn Pb Pb Pb Sn Pb Pb, ×1, 16.00, +24.0
Sn Pb Sn Sn Pb Pb Pb Sn Pb, ×1, 15.83, +23.3
Sn Sn Pb Pb Pb Sn Sn Pb Pb, ×1, 15.91, +19.8
Sn Pb Pb Sn Pb Sn Sn Pb Pb, ×1, 15.64, +19.5
Sn Sn Sn Pb Pb Pb Pb Sn Pb, ×1, 15.79, +23.6
Sn Sn Pb Sn Pb Pb Pb Pb Sn, ×1, 15.91, +25.2
Pb Sn Pb Sn Pb Pb Pb Sn Sn, ×1, 15.92, +29.0
Pb Pb Pb Sn Pb Sn Sn Sn Pb, ×1, 15.57, +24.8
Pb Sn Pb Pb Pb Sn Sn Sn Pb, ×1, 15.79, +23.3
Pb Pb Sn Sn Sn Pb Sn Pb Pb, ×1, 15.98, +29.5
Pb Sn Pb Pb Sn Sn Pb Sn Pb, ×1, 15.98, +23.5
Pb Pb Pb Pb Sn Pb Sn Sn Sn, ×1, 15.88, +26.5
Pb Pb Pb Sn Sn Sn Pb Sn Pb, ×1, 15.79, +26.0
Pb Sn Sn Pb Sn Pb Sn Pb Pb, ×1, 15.80, +23.9
Sn Pb Pb Sn Sn Sn Pb Pb Pb, ×1, 15.76, +21.1
Sn Pb Pb Pb Sn Pb Sn Pb Sn, ×1, 15.80, +23.3
Sn Sn Pb Pb Sn Sn Pb Pb Pb, ×1, 15.94, +20.1
Sn Sn Sn Pb Sn Pb Pb Pb Pb, ×1, 15.90, +23.1
Sn Pb Pb Pb Sn Pb Pb Sn Sn, ×1, 15.81, +24.8
Sn Pb Sn Sn Sn Pb Pb Pb Pb, ×1, 16.08, +24.1
Pb Pb Sn Sn Sn Pb Pb Sn Pb, ×1, 15.93, +19.8
Pb Sn Pb Pb Sn Sn Sn Pb Pb, ×1, 15.85, +24.3
Pb Sn Pb Sn Sn Pb Pb Pb Sn, ×1, 15.85, +25.2
Pb Pb Pb Sn Sn Sn Sn Pb Pb, ×1, 15.79, +23.6
Pb Sn Sn Pb Sn Pb Pb Sn Pb, ×1, 15.86, +20.9
Sn Pb Pb Sn Pb Pb Pb Sn Sn, ×1, 15.78, +22.4
Sn Sn Pb Pb Pb Pb Pb Sn Sn, ×1, 15.98, +24.6
Sn Pb Pb Pb Pb Sn Sn Sn Pb, ×1, 15.81, +23.7
Sn Sn Sn Sn Pb Pb Pb Pb Pb, ×1, 15.89, +24.8
Pb Sn Sn Sn Pb Pb Pb Sn Pb, ×1, 15.69, +24.4
Pb Sn Pb Sn Pb Sn Sn Pb Pb, ×1, 15.72, +24.3
Pb Sn Sn Sn Pb Pb Sn Pb Pb, ×1, 15.78, +21.7
Pb Sn Pb Pb Pb Pb Sn Sn Sn, ×1, 15.88, +22.2
Pb Pb Pb Sn Pb Pb Sn Sn Sn, ×1, 15.74, +26.5
Pb Sn Pb Sn Pb Sn Pb Sn Pb, ×1, 15.75, +29.0
Sn Pb Sn Pb Pb Pb Sn Sn Pb, ×1, 15.78, +24.8
Sn Sn Pb Sn Pb Sn Pb Pb Pb, ×1, 15.82, +24.4
Sn Pb Pb Sn Pb Pb Sn Pb Sn, ×1, 15.85, +22.9
Sn Sn Pb Pb Pb Pb Sn Pb Sn, ×1, 15.88, +20.1
Sn Sn Pb Pb Sn Pb Pb Pb Sn, ×1, 15.92, +19.8
Sn Pb Pb Pb Sn Sn Sn Pb Pb, ×1, 15.85, +21.7
Sn Pb Sn Pb Sn Pb Pb Sn Pb, ×1, 15.81, +23.5
Sn Pb Pb Sn Sn Pb Pb Pb Sn, ×1, 15.91, +23.6
Pb Pb Pb Sn Sn Pb Pb Sn Sn, ×1, 15.93, +27.9
Pb Pb Pb Pb Sn Sn Sn Sn Pb, ×1, 15.86, +24.8
Pb Sn Sn Sn Sn Pb Pb Pb Pb, ×1, 15.95, +24.8
Pb Sn Pb Pb Sn Pb Pb Sn Sn, ×1, 15.97, +21.2
Pb Pb Pb Sn Sn Pb Sn Pb Sn, ×1, 15.78, +24.8
Pb Pb Sn Pb Sn Pb Sn Sn Pb, ×1, 15.90, +25.1
Pb Sn Pb Sn Sn Sn Pb Pb Pb, ×1, 15.86, +25.1
Pb Sn Pb Pb Sn Pb Sn Pb Sn, ×1, 15.80, +21.6
Sn Pb Pb Pb Sn Sn Pb Sn Pb, ×1, 15.78, +23.8
Sn Pb Sn Pb Sn Pb Sn Pb Pb, ×1, 15.80, +26.0
Pb Pb Sn Pb Sn Pb Pb Sn Sn, ×1, 15.65, +42.9
Sn Pb Pb Sn Sn Pb Pb Sn Pb, ×1, 15.91, +1.7
Sn Pb Sn Pb Sn Pb Pb Pb Sn, ×1, 15.67, +41.2
Sn Sn Pb Pb Sn Pb Pb Sn Pb, ×1, 16.08, +1.6
Sn Pb Pb Sn Sn Pb Sn Pb Pb, ×1, 15.98, +1.1
Sn Pb Pb Pb Sn Sn Pb Pb Sn, ×1, 15.84, +39.5
Sn Sn Pb Pb Sn Pb Sn Pb Pb, ×1, 15.86, +1.6
Pb Sn Pb Pb Sn Pb Sn Sn Pb, ×1, 16.03, +1.5
Pb Pb Sn Sn Sn Sn Pb Pb Pb, ×1, 15.73, +41.1
Pb Sn Sn Pb Sn Sn Pb Pb Pb, ×1, 15.78, +40.2
Pb Pb Pb Sn Sn Pb Sn Sn Pb, ×1, 16.06, +2.9
Pb Pb Sn Sn Pb Sn Sn Pb Pb, ×1, 15.38, +43.2
Pb Pb Pb Pb Pb Sn Sn Sn Sn, ×1, 15.21, +42.0
Sn Pb Pb Pb Pb Sn Sn Pb Sn, ×1, 15.80, +39.2
Sn Sn Pb Pb Pb Pb Sn Sn Pb, ×1, 16.10, +2.4
Sn Pb Sn Sn Pb Sn Pb Pb Pb, ×1, 15.56, +41.2
Sn Sn Sn Pb Pb Sn Pb Pb Pb, ×1, 15.79, +42.7
Sn Pb Pb Sn Pb Pb Sn Sn Pb, ×1, 16.00, +1.2
Pb Pb Sn Pb Pb Pb Sn Sn Sn, ×1, 15.51, +42.1
Pb Sn Sn Pb Pb Sn Pb Sn Pb, ×1, 15.65, +43.9

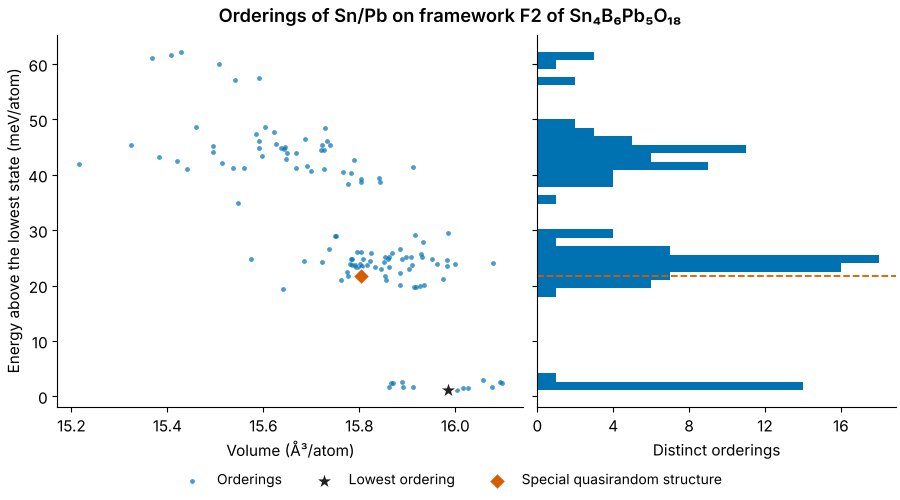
The 126 distinct orderings of Sn/Pb in the 33-atom cell of framework F2 lie from +1.1 to +62.3 meV/atom once relaxed. The special quasirandom structure lies at +21.6. The mean over all arrangements is +30.0.
